# Powder patterns and thermal motion: Zr2Si3Se9O, polymorph S1

DFT here is VASP in r²SCAN+rVV10.

The nominal charges in Zr2Si3Se9O are Zr +4, Si +4, Se -2 and O -2.

The phonons here are calculated in the learned interatomic potential that was used for the structure search.

A powder pattern is how a laboratory would recognise the phase. The lines' places follow from the cell by Bragg's law, λ = 2d sin θ, and their strengths from the structure factor F = Σ f·exp(−2π² g·U·g)·exp(2πi g·r), summed over the atoms. Here g is the reciprocal vector of length 1/d, r an atom's place, U its tensor of mean square displacements, and f its scattering strength. For X-rays f starts at the atomic number and falls with sin θ/λ, and for neutrons it's a fixed length, which doesn't grow with the atomic number. Both come from standard tables for neutral, natural atoms. The wavelength is set to λ = 1.5406 Å (copper Kα₁) throughout.

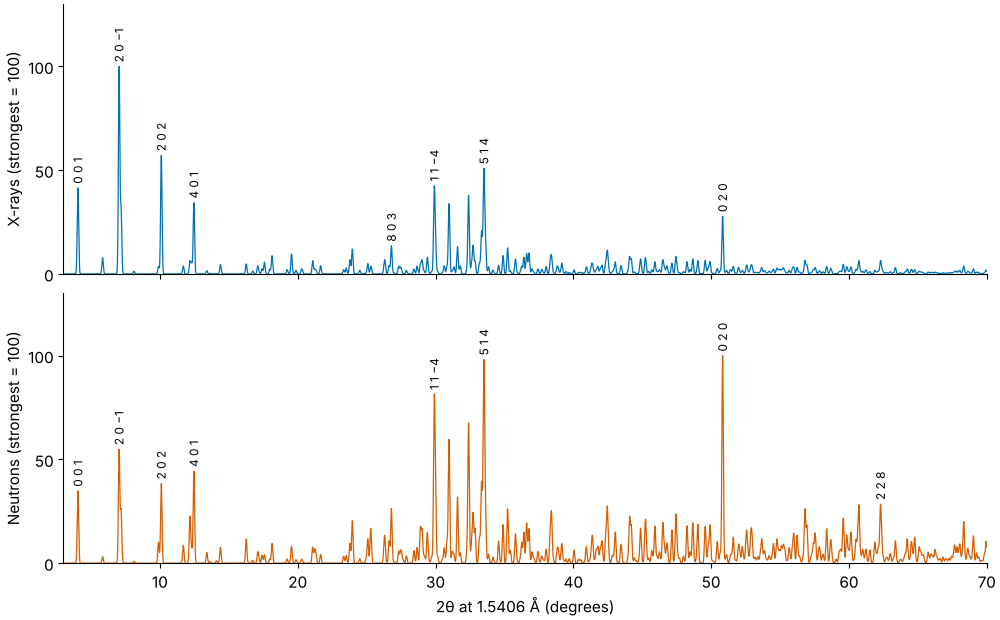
The calculated powder pattern of S1, for X-rays (top) and neutrons (bottom). Lines are given a full width of 0.12°, and some strong peaks are labelled, in the conventional cell of S1, by the reflection that adds the most at their top.

## Polymorph S1

DFT's static cell, in Cm, has a = 30.055, b = 3.583 and c = 21.730 Å, with α = 90.0°, β = 91.4° and γ = 90.0°. The thermal strain comes from the learned potential's phonons in twelve strained cells. To first order it is the elastic compliance times Σ E·γ/V, where E is a mode's energy with its zero-point part, γ its Grüneisen tensor and V the volume. At 300 K that gives 0.63%, 0.19% and 0.27% along a, b and c. The cell then has a = 30.243, b = 3.590 and c = 21.787 Å, with α = 90.0°, β = 91.2° and γ = 90.0°, which is 1.1% larger in volume. The fractional coordinates are left as DFT's.

### Thermal motion

An atom of mass m has U = Σ E·e·e*/(m·ω²), averaged over the mesh's wave vectors and summed over the branches, where E is a mode's energy with its zero-point part and e the atom's part of its eigenvector. These come from the learned potential's harmonic phonons, on a mesh of 22×6×4. A finite mesh misses a little of the longest waves' motion. At 300 K the distinct sites have the following, in Å², with B = 8π²U for the mean.

| Element and Wyckoff letter | x | y | z | Least U | Middle | Greatest | Mean U | B |
| --- | --- | --- | --- | --- | --- | --- | --- | --- |
| O a | 0.7927 | 0.5000 | 0.0246 | 0.0139 | 0.0202 | 0.0286 | 0.0209 | 1.65 |
| O a | 0.5549 | 0.5000 | 0.7462 | 0.0163 | 0.0195 | 0.0308 | 0.0222 | 1.75 |
| O a | 0.9632 | 0.5000 | 0.3864 | 0.0145 | 0.0168 | 0.0261 | 0.0191 | 1.51 |
| Si a | 0.7386 | 0.5000 | 0.0282 | 0.0082 | 0.0128 | 0.0138 | 0.0116 | 0.92 |
| Si a | 0.6082 | 0.5000 | 0.7605 | 0.0092 | 0.0121 | 0.0174 | 0.0129 | 1.02 |
| Si a | 0.5432 | 0.0000 | 0.2175 | 0.0084 | 0.0114 | 0.0243 | 0.0147 | 1.16 |
| Si a | 0.5044 | 0.5000 | 0.7716 | 0.0084 | 0.0113 | 0.0176 | 0.0124 | 0.98 |
| Si a | 0.9896 | 0.5000 | 0.4530 | 0.0081 | 0.0107 | 0.0146 | 0.0111 | 0.88 |
| Si a | 0.7701 | 0.0000 | 0.7719 | 0.0078 | 0.0105 | 0.0235 | 0.0140 | 1.10 |
| Si a | 0.9153 | 0.5000 | 0.3497 | 0.0084 | 0.0111 | 0.0155 | 0.0116 | 0.92 |
| Si a | 0.8409 | 0.5000 | 0.0602 | 0.0088 | 0.0111 | 0.0186 | 0.0128 | 1.01 |
| Si a | 0.6848 | 0.0000 | 0.4729 | 0.0081 | 0.0120 | 0.0202 | 0.0134 | 1.06 |
| Se a | 0.7133 | 0.5000 | 0.1259 | 0.0097 | 0.0123 | 0.0142 | 0.0120 | 0.95 |
| Se a | 0.6413 | 0.0000 | 0.7141 | 0.0093 | 0.0123 | 0.0334 | 0.0183 | 1.45 |
| Se a | 0.6201 | 0.5000 | 0.8646 | 0.0100 | 0.0114 | 0.0161 | 0.0125 | 0.99 |
| Se a | 0.7389 | 0.5000 | 0.8219 | 0.0085 | 0.0101 | 0.0371 | 0.0186 | 1.47 |
| Se a | 0.5884 | 0.0000 | 0.1359 | 0.0112 | 0.0134 | 0.0163 | 0.0137 | 1.08 |
| Se a | 0.9780 | 0.5000 | 0.1612 | 0.0110 | 0.0125 | 0.0210 | 0.0148 | 1.17 |
| Se a | 0.5940 | 0.5000 | 0.0046 | 0.0085 | 0.0111 | 0.0142 | 0.0112 | 0.89 |
| Se a | 0.9934 | 0.5000 | 0.0055 | 0.0082 | 0.0120 | 0.0138 | 0.0114 | 0.90 |
| Se a | 0.7098 | 0.0000 | 0.9745 | 0.0083 | 0.0127 | 0.0282 | 0.0164 | 1.29 |
| Se a | 0.5002 | 0.5000 | 0.8755 | 0.0098 | 0.0121 | 0.0151 | 0.0123 | 0.97 |
| Se a | 0.5372 | 0.5000 | 0.4605 | 0.0083 | 0.0111 | 0.0280 | 0.0158 | 1.25 |
| Se a | 0.9439 | 0.5000 | 0.5341 | 0.0096 | 0.0106 | 0.0141 | 0.0114 | 0.90 |
| Se a | 0.6783 | 0.5000 | 0.5393 | 0.0089 | 0.0119 | 0.0377 | 0.0195 | 1.54 |
| Se a | 0.8458 | 0.0000 | 0.7766 | 0.0110 | 0.0135 | 0.0193 | 0.0146 | 1.15 |
| Se a | 0.7627 | 0.0000 | 0.6676 | 0.0105 | 0.0127 | 0.0167 | 0.0133 | 1.05 |
| Se a | 0.8922 | 0.0000 | 0.6374 | 0.0074 | 0.0106 | 0.0130 | 0.0104 | 0.82 |
| Se a | 0.8139 | 0.5000 | 0.5505 | 0.0083 | 0.0102 | 0.0148 | 0.0111 | 0.87 |
| Se a | 0.9662 | 0.5000 | 0.7307 | 0.0083 | 0.0111 | 0.0365 | 0.0187 | 1.47 |
| Se a | 0.8581 | 0.5000 | 0.4165 | 0.0091 | 0.0112 | 0.0143 | 0.0116 | 0.91 |
| Se a | 0.8834 | 0.0000 | 0.0307 | 0.0089 | 0.0115 | 0.0365 | 0.0190 | 1.50 |
| Se a | 0.8314 | 0.5000 | 0.1637 | 0.0095 | 0.0131 | 0.0170 | 0.0132 | 1.04 |
| Se a | 0.5516 | 0.5000 | 0.2841 | 0.0092 | 0.0112 | 0.0366 | 0.0190 | 1.50 |
| Se a | 0.7454 | 0.0000 | 0.4131 | 0.0104 | 0.0138 | 0.0143 | 0.0128 | 1.01 |
| Se a | 0.6343 | 0.0000 | 0.3926 | 0.0104 | 0.0125 | 0.0181 | 0.0137 | 1.08 |
| Se a | 0.7776 | 0.5000 | 0.2867 | 0.0086 | 0.0114 | 0.0150 | 0.0117 | 0.92 |
| Se a | 0.6805 | 0.0000 | 0.2501 | 0.0084 | 0.0114 | 0.0150 | 0.0116 | 0.92 |
| Se a | 0.9094 | 0.0000 | 0.2839 | 0.0084 | 0.0112 | 0.0295 | 0.0164 | 1.29 |
| Zr a | 0.5639 | 0.0000 | 0.9233 | 0.0071 | 0.0120 | 0.0130 | 0.0107 | 0.84 |
| Zr a | 0.5240 | 0.5000 | 0.0858 | 0.0071 | 0.0117 | 0.0153 | 0.0114 | 0.90 |
| Zr a | 0.8731 | 0.0000 | 0.5124 | 0.0065 | 0.0112 | 0.0130 | 0.0102 | 0.81 |
| Zr a | 0.8354 | 0.5000 | 0.6773 | 0.0065 | 0.0112 | 0.0156 | 0.0111 | 0.88 |
| Zr a | 0.7650 | 0.0000 | 0.1976 | 0.0069 | 0.0129 | 0.0139 | 0.0112 | 0.89 |
| Zr a | 0.6939 | 0.5000 | 0.3385 | 0.0069 | 0.0122 | 0.0142 | 0.0111 | 0.88 |

| T (K) | Mean U of O | Mean U of Si | Mean U of Se | Mean U of Zr |
| --- | --- | --- | --- | --- |
| 0 | 0.0045 | 0.0024 | 0.0020 | 0.0015 |
| 100 | 0.0084 | 0.0051 | 0.0052 | 0.0040 |
| 200 | 0.0144 | 0.0088 | 0.0096 | 0.0074 |
| 300 | 0.0207 | 0.0127 | 0.0143 | 0.0109 |
| 400 | 0.0272 | 0.0167 | 0.0189 | 0.0145 |
| 600 | 0.0403 | 0.0248 | 0.0283 | 0.0217 |
| 900 | 0.0602 | 0.0370 | 0.0423 | 0.0325 |

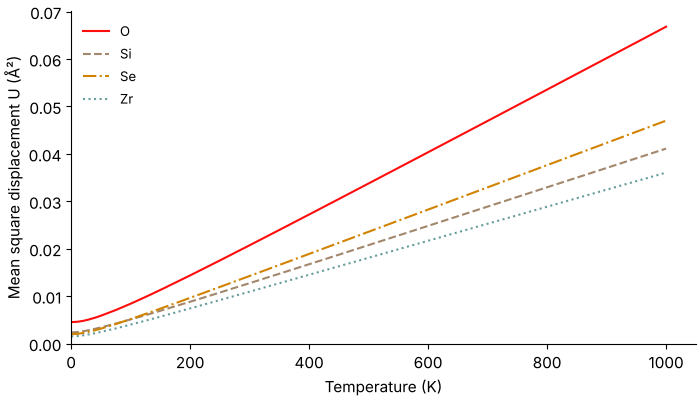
The harmonic mean square displacement along one direction in S1, averaged over directions and over each element's atoms. What remains at 0 K is zero-point motion.

### The strongest X-ray line, worked through

For 2 0 −1, d = 12.5449 Å, so 2θ = 7.04° and sin θ/λ = 0.0399 per Å. Each element's sum is over its atoms in the calculated cell of 45, and holds their phases and thermal factors.

| Element | f (electrons) | Sum, real part | Imaginary part |
| --- | --- | --- | --- |
| O | 7.87 | −2.546 | 0.134 |
| Si | 13.63 | −2.936 | −1.478 |
| Se | 33.53 | 2.535 | 1.933 |
| Zr | 39.25 | 2.807 | 2.849 |

Adding f times each sum gives |F| = 207.6 electrons. The line's strength is |F|² times the number of equivalent reflections, 2, times the Lorentz and polarisation factor (1 + cos²2θ)/(sin²θ·cos θ) = 527.5. Neutrons have the same form without the factor 1 + cos²2θ.

### Lines

From 2θ = 3.1° to 70°, 454 distinct reflections reach 1% of the strongest for X-rays or for neutrons. These are the 150 strongest. Reflections that overlap are listed apart.

| h k l | d (Å) | 2θ (°) | Equivalents | X-ray F (electrons) | X-ray strength (strongest = 100) | Neutron F (fm) | Neutron strength (strongest = 100) |
| --- | --- | --- | --- | --- | --- | --- | --- |
| 0 0 1 | 21.7825 | 4.05 | 2 | 77.1 | 41.7 | 15.3 | 36.1 |
| 2 0 0 | 15.1180 | 5.84 | 2 | 48.2 | 7.9 | 6.6 | 3.2 |
| 2 0 −1 | 12.5449 | 7.04 | 2 | 207.6 | 100.0 | 33.2 | 56.3 |
| 2 0 1 | 12.2984 | 7.18 | 2 | 117.8 | 30.9 | 23.0 | 25.8 |
| 2 0 −2 | 8.9270 | 9.90 | 2 | 55.7 | 3.6 | 20.0 | 10.4 |
| 2 0 2 | 8.7494 | 10.10 | 2 | 226.4 | 57.5 | 40.0 | 39.7 |
| 4 0 0 | 7.5590 | 11.70 | 2 | 67.9 | 3.9 | 21.9 | 8.9 |
| 0 0 3 | 7.2608 | 12.18 | 2 | 89.8 | 6.2 | 36.8 | 23.2 |
| 4 0 −1 | 7.1885 | 12.30 | 2 | 82.1 | 5.1 | 20.0 | 6.7 |
| 4 0 1 | 7.0948 | 12.47 | 2 | 216.9 | 34.5 | 53.0 | 45.9 |
| 2 0 −3 | 6.5999 | 13.41 | 2 | 50.0 | 1.6 | 19.3 | 5.3 |
| 4 0 2 | 6.1492 | 14.39 | 2 | 91.5 | 4.6 | 25.3 | 7.9 |
| 0 0 4 | 5.4456 | 16.26 | 2 | 106.8 | 4.9 | 35.3 | 12.0 |
| 4 0 3 | 5.1819 | 17.10 | 2 | 97.6 | 3.7 | 24.1 | 5.1 |
| 6 0 0 | 5.0393 | 17.59 | 2 | 125.7 | 5.7 | 22.4 | 4.2 |
| 6 0 1 | 4.8870 | 18.14 | 2 | 161.2 | 8.9 | 35.4 | 9.8 |
| 6 0 2 | 4.5370 | 19.55 | 2 | 181.8 | 9.7 | 35.4 | 8.5 |
| 2 0 −5 | 4.2100 | 21.09 | 2 | 160.1 | 6.4 | 36.7 | 7.9 |
| 6 0 −3 | 4.1816 | 21.23 | 2 | 90.2 | 2.0 | 33.3 | 6.4 |
| 8 0 −1 | 3.7372 | 23.79 | 2 | 159.2 | 4.9 | 37.4 | 6.5 |
| 8 0 1 | 3.7106 | 23.96 | 2 | 251.2 | 12.1 | 68.2 | 21.1 |
| 8 0 2 | 3.5474 | 25.08 | 2 | 124.3 | 2.7 | 40.2 | 6.7 |
| 2 0 −6 | 3.5472 | 25.08 | 2 | 116.6 | 2.4 | 35.6 | 5.3 |
| 1 1 −1 | 3.5193 | 25.29 | 4 | 65.5 | 1.5 | 38.9 | 12.4 |
| 1 1 −2 | 3.3903 | 26.27 | 4 | 92.2 | 2.7 | 30.0 | 6.9 |
| 8 0 −3 | 3.3820 | 26.33 | 2 | 181.5 | 5.2 | 44.9 | 7.7 |
| 3 1 −1 | 3.3452 | 26.63 | 4 | 112.1 | 3.9 | 38.0 | 10.7 |
| 8 0 3 | 3.3238 | 26.80 | 2 | 297.0 | 13.3 | 84.8 | 26.4 |
| 6 0 5 | 3.2617 | 27.32 | 2 | 161.1 | 3.8 | 40.8 | 5.9 |
| 4 0 6 | 3.2458 | 27.46 | 2 | 142.4 | 2.9 | 38.6 | 5.2 |
| 8 0 −4 | 3.1362 | 28.44 | 2 | 130.8 | 2.3 | 43.6 | 6.2 |
| 0 0 7 | 3.1118 | 28.66 | 2 | 169.9 | 3.8 | 49.2 | 7.8 |
| 5 1 0 | 3.0868 | 28.90 | 4 | 136.8 | 4.8 | 52.0 | 17.2 |
| 8 0 4 | 3.0746 | 29.02 | 2 | 161.1 | 3.3 | 51.0 | 8.2 |
| 3 1 −3 | 3.0738 | 29.03 | 4 | 111.6 | 3.2 | 35.6 | 8.0 |
| 2 0 7 | 3.0352 | 29.40 | 2 | 255.0 | 8.1 | 70.2 | 15.2 |
| 10 0 1 | 2.9863 | 29.90 | 2 | 224.6 | 6.0 | 63.9 | 12.2 |
| 1 1 −4 | 2.9859 | 29.90 | 4 | 359.5 | 31.0 | 99.9 | 59.5 |
| 1 1 4 | 2.9791 | 29.97 | 4 | 197.5 | 9.3 | 53.8 | 17.2 |
| 5 1 −2 | 2.9783 | 29.98 | 4 | 76.7 | 1.4 | 30.2 | 5.4 |
| 6 0 −6 | 2.9757 | 30.01 | 2 | 261.4 | 8.1 | 79.1 | 18.5 |
| 6 0 6 | 2.9165 | 30.63 | 2 | 188.1 | 4.0 | 51.7 | 7.6 |
| 10 0 2 | 2.8976 | 30.83 | 2 | 138.5 | 2.2 | 45.7 | 5.9 |
| 8 0 −5 | 2.8853 | 30.97 | 2 | 463.6 | 23.9 | 130.3 | 47.4 |
| 3 1 −4 | 2.8820 | 31.01 | 4 | 233.6 | 12.1 | 55.8 | 17.3 |
| 3 1 4 | 2.8637 | 31.21 | 4 | 79.7 | 1.4 | 31.2 | 5.4 |
| 5 1 3 | 2.8298 | 31.59 | 4 | 243.6 | 12.6 | 77.1 | 31.9 |
| 10 0 −3 | 2.8125 | 31.79 | 2 | 191.4 | 3.9 | 44.2 | 5.2 |
| 10 0 3 | 2.7705 | 32.29 | 2 | 141.3 | 2.0 | 47.4 | 5.8 |
| 1 1 −5 | 2.7622 | 32.39 | 4 | 283.5 | 16.2 | 71.3 | 26.1 |
| 7 1 0 | 2.7608 | 32.40 | 4 | 327.6 | 21.6 | 91.4 | 42.9 |
| 7 1 −1 | 2.7435 | 32.61 | 4 | 150.9 | 4.5 | 43.7 | 9.7 |
| 7 1 1 | 2.7342 | 32.73 | 4 | 261.0 | 13.4 | 69.2 | 24.1 |
| 0 0 8 | 2.7228 | 32.87 | 2 | 251.9 | 6.2 | 82.2 | 16.9 |
| 5 1 −4 | 2.6979 | 33.18 | 4 | 163.4 | 5.1 | 48.9 | 11.7 |
| 2 0 −8 | 2.6897 | 33.28 | 2 | 162.8 | 2.5 | 54.2 | 7.2 |
| 7 1 −2 | 2.6848 | 33.35 | 4 | 316.7 | 19.0 | 84.2 | 34.5 |
| 5 1 4 | 2.6730 | 33.50 | 4 | 440.0 | 36.3 | 120.2 | 69.6 |
| 2 0 8 | 2.6699 | 33.54 | 2 | 330.3 | 10.2 | 99.2 | 23.7 |
| 10 0 −4 | 2.6675 | 33.57 | 2 | 271.1 | 6.9 | 74.0 | 13.2 |
| 3 1 5 | 2.6621 | 33.64 | 4 | 248.3 | 11.5 | 60.1 | 17.3 |
| 7 1 −3 | 2.5922 | 34.57 | 4 | 151.1 | 4.0 | 48.0 | 10.5 |
| 7 1 3 | 2.5690 | 34.90 | 4 | 228.5 | 9.0 | 65.6 | 19.2 |
| 1 1 −6 | 2.5467 | 35.21 | 4 | 181.3 | 5.5 | 59.2 | 15.4 |
| 4 0 8 | 2.5446 | 35.24 | 2 | 301.8 | 7.7 | 74.1 | 12.0 |
| 5 1 −5 | 2.5316 | 35.43 | 4 | 96.0 | 1.5 | 38.1 | 6.3 |
| 5 1 5 | 2.5059 | 35.80 | 4 | 194.6 | 6.1 | 55.6 | 13.2 |
| 7 1 −4 | 2.4760 | 36.25 | 4 | 152.8 | 3.7 | 48.9 | 10.0 |
| 3 1 6 | 2.4657 | 36.41 | 4 | 215.6 | 7.3 | 58.2 | 14.0 |
| 9 1 0 | 2.4529 | 36.61 | 4 | 242.5 | 9.1 | 66.8 | 18.3 |
| 9 1 −1 | 2.4417 | 36.78 | 4 | 251.1 | 9.6 | 63.5 | 16.4 |
| 8 0 −7 | 2.4277 | 37.00 | 2 | 178.8 | 2.4 | 52.7 | 5.6 |
| 9 1 −2 | 2.4009 | 37.43 | 4 | 122.2 | 2.2 | 35.9 | 5.1 |
| 5 1 −6 | 2.3643 | 38.03 | 4 | 148.1 | 3.1 | 37.3 | 5.3 |
| 7 1 −5 | 2.3464 | 38.33 | 4 | 177.2 | 4.4 | 49.4 | 9.2 |
| 1 1 7 | 2.3413 | 38.42 | 4 | 232.0 | 7.5 | 77.2 | 22.4 |
| 9 1 3 | 2.3130 | 38.90 | 4 | 126.9 | 2.2 | 40.9 | 6.1 |
| 9 1 −4 | 2.2495 | 40.05 | 4 | 125.9 | 2.0 | 43.3 | 6.5 |
| 5 1 −7 | 2.2034 | 40.92 | 4 | 131.9 | 2.1 | 43.0 | 6.2 |
| 5 1 7 | 2.1797 | 41.39 | 4 | 161.7 | 3.1 | 54.0 | 9.6 |
| 14 0 0 | 2.1597 | 41.79 | 2 | 179.6 | 1.9 | 58.1 | 5.4 |
| 9 1 −5 | 2.1517 | 41.96 | 4 | 142.4 | 2.3 | 44.9 | 6.5 |
| 10 0 7 | 2.1459 | 42.07 | 2 | 195.7 | 2.2 | 57.2 | 5.2 |
| 11 1 2 | 2.1330 | 42.34 | 4 | 217.8 | 5.3 | 62.4 | 12.3 |
| 3 1 −8 | 2.1282 | 42.44 | 4 | 162.7 | 2.9 | 49.2 | 7.6 |
| 14 0 −2 | 2.1271 | 42.46 | 2 | 369.1 | 7.6 | 109.9 | 18.9 |
| 9 1 5 | 2.1234 | 42.54 | 4 | 169.2 | 3.2 | 44.4 | 6.2 |
| 11 1 −3 | 2.0998 | 43.04 | 4 | 229.7 | 5.7 | 70.6 | 15.3 |
| 5 1 −8 | 2.0530 | 44.07 | 4 | 264.5 | 7.2 | 81.4 | 19.5 |
| 9 1 −6 | 2.0472 | 44.21 | 4 | 253.9 | 6.5 | 75.7 | 16.7 |
| 9 1 6 | 2.0180 | 44.88 | 4 | 236.4 | 5.5 | 71.0 | 14.3 |
| 1 1 −9 | 2.0047 | 45.19 | 4 | 196.6 | 3.7 | 60.2 | 10.2 |
| 10 0 8 | 2.0024 | 45.25 | 2 | 325.9 | 5.1 | 99.1 | 13.8 |
| 6 0 10 | 1.9842 | 45.69 | 2 | 204.2 | 2.0 | 66.1 | 6.0 |
| 3 1 −9 | 1.9748 | 45.92 | 4 | 249.8 | 5.8 | 81.6 | 18.2 |
| 3 1 9 | 1.9615 | 46.25 | 4 | 138.0 | 1.7 | 43.7 | 5.2 |
| 7 1 −8 | 1.9519 | 46.49 | 4 | 231.8 | 4.9 | 77.7 | 16.2 |
| 13 1 −1 | 1.9472 | 46.61 | 4 | 189.0 | 3.2 | 55.1 | 8.1 |
| 4 0 −11 | 1.9256 | 47.16 | 2 | 250.3 | 2.7 | 78.5 | 8.1 |
| 13 1 2 | 1.9154 | 47.43 | 4 | 211.8 | 3.9 | 58.2 | 8.8 |
| 5 1 −9 | 1.9147 | 47.44 | 4 | 217.8 | 4.1 | 73.4 | 13.9 |
| 9 1 7 | 1.9121 | 47.51 | 4 | 147.8 | 1.9 | 47.3 | 5.8 |
| 11 1 −6 | 1.8845 | 48.25 | 4 | 249.4 | 5.2 | 79.7 | 16.0 |
| 13 1 3 | 1.8767 | 48.47 | 4 | 162.4 | 2.2 | 45.3 | 5.1 |
| 10 0 9 | 1.8703 | 48.64 | 2 | 172.3 | 1.2 | 65.2 | 5.3 |
| 16 0 −2 | 1.8686 | 48.69 | 2 | 299.9 | 3.7 | 86.2 | 9.2 |
| 1 1 10 | 1.8566 | 49.02 | 4 | 210.1 | 3.5 | 67.4 | 11.1 |
| 16 0 −3 | 1.8383 | 49.55 | 2 | 234.2 | 2.2 | 70.4 | 6.0 |
| 3 1 −10 | 1.8372 | 49.58 | 4 | 228.4 | 4.1 | 69.5 | 11.6 |
| 6 0 11 | 1.8299 | 49.79 | 2 | 217.5 | 1.8 | 69.0 | 5.7 |
| 3 1 10 | 1.8253 | 49.92 | 4 | 264.4 | 5.4 | 85.0 | 17.1 |
| 7 1 9 | 1.8079 | 50.44 | 4 | 156.5 | 1.8 | 57.6 | 7.7 |
| 0 2 0 | 1.7948 | 50.83 | 2 | 856.9 | 27.2 | 294.6 | 100.0 |
| 13 1 5 | 1.7696 | 51.61 | 4 | 199.5 | 2.8 | 67.3 | 10.2 |
| 15 1 1 | 1.7493 | 52.25 | 4 | 151.8 | 1.6 | 57.4 | 7.2 |
| 4 2 1 | 1.7400 | 52.55 | 4 | 145.5 | 1.5 | 49.1 | 5.3 |
| 8 0 11 | 1.7390 | 52.59 | 2 | 275.2 | 2.6 | 88.5 | 8.5 |
| 15 1 2 | 1.7301 | 52.88 | 4 | 184.7 | 2.3 | 65.3 | 9.2 |
| 12 0 9 | 1.7273 | 52.97 | 2 | 305.3 | 3.1 | 98.6 | 10.5 |
| 13 1 6 | 1.7066 | 53.66 | 4 | 210.3 | 2.9 | 71.1 | 10.6 |
| 15 1 −4 | 1.6817 | 54.52 | 4 | 186.0 | 2.2 | 67.8 | 9.4 |
| 5 1 −11 | 1.6750 | 54.76 | 4 | 186.5 | 2.2 | 70.4 | 10.1 |
| 16 0 6 | 1.6619 | 55.23 | 2 | 253.5 | 2.0 | 76.3 | 5.9 |
| 5 1 11 | 1.6586 | 55.35 | 4 | 139.2 | 1.2 | 57.0 | 6.5 |
| 9 1 −10 | 1.6414 | 55.98 | 4 | 163.6 | 1.6 | 52.7 | 5.5 |
| 11 1 −9 | 1.6345 | 56.23 | 4 | 232.6 | 3.2 | 84.1 | 13.8 |
| 15 1 5 | 1.6196 | 56.80 | 4 | 258.6 | 3.8 | 93.0 | 16.7 |
| 1 1 12 | 1.6159 | 56.94 | 4 | 163.1 | 1.5 | 54.8 | 5.8 |
| 8 2 1 | 1.6158 | 56.95 | 4 | 183.4 | 1.9 | 65.6 | 8.3 |
| 3 1 −12 | 1.6041 | 57.40 | 4 | 184.3 | 1.9 | 68.9 | 9.0 |
| 6 0 −13 | 1.6002 | 57.55 | 2 | 244.0 | 1.7 | 90.0 | 7.6 |
| 17 1 0 | 1.5937 | 57.81 | 4 | 111.8 | 0.7 | 53.5 | 5.4 |
| 17 1 −1 | 1.5916 | 57.89 | 4 | 143.5 | 1.1 | 53.8 | 5.4 |
| 8 2 3 | 1.5793 | 58.39 | 4 | 218.3 | 2.6 | 80.5 | 12.0 |
| 14 0 −10 | 1.5502 | 59.59 | 2 | 343.5 | 3.0 | 122.2 | 13.4 |
| 2 2 7 | 1.5449 | 59.81 | 4 | 191.4 | 1.9 | 66.6 | 7.9 |
| 10 2 1 | 1.5384 | 60.10 | 4 | 166.6 | 1.4 | 59.2 | 6.2 |
| 6 2 −6 | 1.5369 | 60.16 | 4 | 194.0 | 1.9 | 73.8 | 9.6 |
| 8 2 −5 | 1.5240 | 60.72 | 4 | 349.0 | 6.0 | 122.8 | 26.2 |
| 0 2 8 | 1.4986 | 61.87 | 4 | 188.3 | 1.7 | 76.2 | 9.8 |
| 2 2 8 | 1.4895 | 62.28 | 4 | 250.4 | 2.9 | 92.9 | 14.4 |
| 10 2 −4 | 1.4891 | 62.30 | 4 | 207.4 | 2.0 | 70.0 | 8.2 |
| 12 0 −12 | 1.4878 | 62.36 | 2 | 225.4 | 1.2 | 82.7 | 5.7 |
| 4 2 8 | 1.4667 | 63.36 | 4 | 235.6 | 2.5 | 71.5 | 8.3 |
| 17 1 6 | 1.4492 | 64.22 | 4 | 154.7 | 1.0 | 62.1 | 6.2 |
| 19 1 2 | 1.4384 | 64.76 | 4 | 214.0 | 2.0 | 86.9 | 12.0 |
| 5 1 14 | 1.3834 | 67.67 | 4 | 170.7 | 1.1 | 68.2 | 6.9 |
| 14 2 −2 | 1.3717 | 68.33 | 4 | 291.6 | 3.3 | 104.0 | 15.9 |
| 19 1 −6 | 1.3595 | 69.03 | 4 | 165.9 | 1.0 | 69.9 | 7.1 |
| 1 1 15 | 1.3437 | 69.96 | 4 | 224.8 | 1.8 | 84.5 | 10.2 |

## Limits

Texture, absorption, anomalous scattering and diffuse scattering are left out. No separate long-range electric term is added to the phonons, so the splitting of longitudinal from transverse optical modes is missing at Γ and rough near it.

Further known sources of error: the mesh of k-points or wave vectors.
